# The melt: density, structure, diffusion, conductivity and viscosity: Mg5Zn8Sn5O4F28, polymorph F1

The nominal charges in Mg5Zn8Sn5O4F28 are Mg +2, Zn +2, Sn +2, O -2 and F -1.

Classical molecular dynamics of the melt in a learned interatomic potential, with diffusion from mean squared displacements and viscosity from the Green–Kubo relation. A melt has no memory of a polymorph, so this holds for the composition. The box holds 400 atoms for 82 ps, so the melt cannot part into two liquids or lose a gas as a real one might, and diffusion in so small a box is somewhat too slow. The nuclei are classical, and the potential has no explicit electrons.

A box of 400 atoms was melted at 1560 K and drawn out into a cube. Copies were run at 1.05, 1.2 and 1.35 times 1010 K, from which a slab of polymorph F1 showed signs of melting beside its melt in the runs on the crystal. The melting point may lie well below that. Each settled for 12 ps and was measured for 20 ps at zero pressure, and then ran for 50 ps at its mean volume with a weak thermostat. The time step was 2 fs.

A run is left out if it swelled to over 2.5 times the volume of the crystal at rest, as when something boils off, or if its volume drifted steadily by over 6% from the first three tenths of the measured stretch to the last three. So is any run hotter than one that swelled.

| T (K) | Volume over the crystal's | Drift (%) | Kept |
| --- | --- | --- | --- |
| 1060 | 1.22 ± 0.01 | 0.9 | yes |
| 1210 | 1.28 ± 0.02 | 3.8 | yes |
| 1360 | 1.31 ± 0.02 | -0.9 | yes |

At 1210 K the volume still changed by over 3%, so the values there are rough.

## Density and heat capacity

The enthalpy is measured from the crystal at rest, whose volume is 12.81 Å³ per atom. Errors are from five blocks, and are doubled, since a melt's blocks are correlated. The density is 1.66054 × 36.681/V, where 36.681 is the mean atomic mass.

| T set (K) | T found (K) | Enthalpy (meV/atom) | V (Å³/atom) | Density (g/cm³) |
| --- | --- | --- | --- | --- |
| 1060 | 1057 | 371.2 ± 9.6 | 15.59 ± 0.14 | 3.907 ± 0.034 |
| 1210 | 1213 | 429.9 ± 3.5 | 16.41 ± 0.30 | 3.712 ± 0.068 |
| 1360 | 1354 | 481.4 ± 4.3 | 16.81 ± 0.28 | 3.624 ± 0.059 |

A melt that is still settling, or boiling, shows a drift. These are successive tenths of each measured stretch, as the enthalpy and V.

| Tenth | 1060 K | 1210 K | 1360 K |
| --- | --- | --- | --- |
| 1 | 358.4, 15.75 | 430.7, 15.65 | 473.2, 16.79 |
| 2 | 359.7, 15.35 | 428.1, 16.02 | 483.1, 16.70 |
| 3 | 358.3, 15.34 | 434.0, 16.61 | 480.9, 17.33 |
| 4 | 366.5, 15.50 | 435.0, 16.54 | 493.8, 17.30 |
| 5 | 377.3, 15.61 | 431.6, 16.40 | 475.1, 16.58 |
| 6 | 385.1, 15.67 | 425.5, 16.35 | 476.3, 16.38 |
| 7 | 382.4, 15.86 | 426.6, 16.44 | 483.1, 16.67 |
| 8 | 383.3, 15.79 | 439.0, 16.81 | 477.9, 16.74 |
| 9 | 376.7, 15.50 | 425.7, 16.74 | 484.9, 16.95 |
| 10 | 364.9, 15.55 | 423.3, 16.54 | 485.4, 16.65 |

A straight line's slope is Σ (T − T̄) y / Σ (T − T̄)², with the temperatures found, and its error is from the points' errors or their scatter, whichever is larger. With y = ln V the expansion is 11.23/44142 = 254 ± 62 × 10⁻⁶/K, and with y the enthalpy the heat capacity is 16371/44142 = 0.3709 meV/K per atom, or 4.30 ± 0.42 k.

## Structure

g(r) is the density of one element's atoms at a distance r from another's, over their mean density. It was gathered in steps of 0.05 Å, and is printed in steps of 0.1 Å from the first that isn't empty.

At 1060 K:

| r (Å) | O–O | O–F | O–Mg | O–Zn | O–Sn | F–F | F–Mg | F–Zn | F–Sn | Mg–Mg | Mg–Zn | Mg–Sn | Zn–Zn | Zn–Sn | Sn–Sn |
| --- | --- | --- | --- | --- | --- | --- | --- | --- | --- | --- | --- | --- | --- | --- | --- |
| 1.65 | 0 | 0 | 0 | 0.08 | 0 | 0 | 0.12 | 0.04 | 0 | 0 | 0 | 0 | 0 | 0 | 0 |
| 1.75 | 0 | 0 | 0.03 | 2.54 | 0 | 0 | 2.11 | 1.01 | 0 | 0 | 0 | 0 | 0 | 0 | 0 |
| 1.85 | 0 | 0 | 0.41 | 10.91 | 0.76 | 0 | 6.78 | 3.96 | 0.09 | 0 | 0 | 0 | 0 | 0 | 0 |
| 1.95 | 0 | 0 | 1.02 | 13.55 | 5.99 | 0 | 7.90 | 5.21 | 1.01 | 0 | 0 | 0 | 0 | 0 | 0 |
| 2.05 | 0 | 0 | 1.09 | 8.31 | 10.94 | 0 | 5.40 | 3.99 | 2.34 | 0 | 0 | 0 | 0 | 0 | 0 |
| 2.15 | 0 | 0 | 0.83 | 3.55 | 8.64 | 0.03 | 3.06 | 2.34 | 2.42 | 0 | 0 | 0 | 0 | 0 | 0 |
| 2.25 | 0 | 0.02 | 0.50 | 1.51 | 4.51 | 0.14 | 1.48 | 1.38 | 1.82 | 0 | 0 | 0 | 0 | 0 | 0 |
| 2.35 | 0.07 | 0.12 | 0.31 | 0.75 | 1.79 | 0.51 | 0.88 | 0.86 | 1.34 | 0 | 0 | 0 | 0 | 0 | 0 |
| 2.45 | 0.17 | 0.41 | 0.22 | 0.36 | 0.92 | 1.08 | 0.55 | 0.64 | 0.99 | 0 | 0 | 0 | 0.02 | 0 | 0 |
| 2.55 | 1.09 | 0.92 | 0.11 | 0.26 | 0.47 | 1.65 | 0.40 | 0.53 | 0.80 | 0.02 | 0.01 | 0 | 0.09 | 0.03 | 0 |
| 2.65 | 2.08 | 1.48 | 0.08 | 0.18 | 0.38 | 2.07 | 0.28 | 0.45 | 0.77 | 0.13 | 0.06 | 0 | 0.22 | 0.03 | 0 |
| 2.75 | 2.92 | 1.90 | 0.08 | 0.12 | 0.25 | 2.20 | 0.29 | 0.40 | 0.72 | 0.23 | 0.20 | 0 | 0.55 | 0.05 | 0 |
| 2.85 | 2.77 | 2.11 | 0.06 | 0.16 | 0.20 | 2.22 | 0.26 | 0.42 | 0.73 | 0.74 | 0.46 | 0.03 | 1.15 | 0.18 | 0.01 |
| 2.95 | 2.92 | 2.05 | 0.06 | 0.16 | 0.18 | 2.03 | 0.28 | 0.43 | 0.72 | 1.37 | 0.89 | 0.06 | 1.68 | 0.48 | 0.02 |
| 3.05 | 2.62 | 1.88 | 0.07 | 0.20 | 0.23 | 1.78 | 0.32 | 0.47 | 0.71 | 2.00 | 1.35 | 0.16 | 2.25 | 0.87 | 0.11 |
| 3.15 | 2.26 | 1.78 | 0.09 | 0.21 | 0.27 | 1.54 | 0.39 | 0.53 | 0.71 | 2.24 | 1.61 | 0.33 | 2.39 | 1.51 | 0.28 |
| 3.25 | 1.96 | 1.58 | 0.13 | 0.27 | 0.29 | 1.30 | 0.45 | 0.57 | 0.73 | 2.32 | 1.91 | 0.62 | 2.60 | 1.87 | 0.53 |
| 3.35 | 2.11 | 1.36 | 0.13 | 0.28 | 0.30 | 1.11 | 0.53 | 0.64 | 0.71 | 2.75 | 2.05 | 0.91 | 2.38 | 2.17 | 0.86 |
| 3.45 | 2.04 | 1.18 | 0.21 | 0.42 | 0.28 | 0.95 | 0.65 | 0.72 | 0.75 | 2.68 | 2.14 | 1.13 | 2.26 | 2.31 | 1.25 |
| 3.55 | 1.75 | 1.02 | 0.33 | 0.47 | 0.37 | 0.85 | 0.77 | 0.76 | 0.77 | 3.01 | 2.41 | 1.37 | 2.04 | 2.07 | 1.38 |
| 3.65 | 1.75 | 0.87 | 0.42 | 0.61 | 0.44 | 0.79 | 0.85 | 0.87 | 0.79 | 2.90 | 2.09 | 1.51 | 1.73 | 1.96 | 1.70 |
| 3.75 | 1.14 | 0.76 | 0.56 | 0.67 | 0.54 | 0.80 | 0.98 | 0.95 | 0.83 | 2.53 | 1.80 | 1.63 | 1.39 | 1.84 | 1.79 |
| 3.85 | 0.91 | 0.69 | 0.74 | 0.85 | 0.60 | 0.76 | 1.10 | 0.99 | 0.85 | 1.74 | 1.47 | 1.69 | 1.15 | 1.57 | 1.73 |
| 3.95 | 0.44 | 0.59 | 0.90 | 0.96 | 0.74 | 0.76 | 1.16 | 1.09 | 0.90 | 1.28 | 1.17 | 1.65 | 0.91 | 1.47 | 1.83 |
| 4.05 | 0.39 | 0.56 | 1.07 | 1.02 | 0.81 | 0.73 | 1.25 | 1.12 | 0.93 | 0.83 | 0.92 | 1.59 | 0.76 | 1.27 | 1.65 |
| 4.15 | 0.33 | 0.54 | 1.24 | 1.23 | 0.99 | 0.73 | 1.32 | 1.18 | 1.00 | 0.74 | 0.75 | 1.31 | 0.67 | 1.12 | 1.66 |
| 4.25 | 0.25 | 0.57 | 1.27 | 1.24 | 1.18 | 0.71 | 1.41 | 1.26 | 1.03 | 0.56 | 0.64 | 1.20 | 0.58 | 1.00 | 1.58 |
| 4.35 | 0.26 | 0.59 | 1.47 | 1.30 | 1.26 | 0.74 | 1.44 | 1.33 | 1.04 | 0.50 | 0.59 | 1.07 | 0.57 | 0.94 | 1.45 |
| 4.45 | 0.30 | 0.63 | 1.53 | 1.43 | 1.22 | 0.76 | 1.46 | 1.34 | 1.07 | 0.49 | 0.62 | 1.00 | 0.53 | 0.86 | 1.27 |
| 4.55 | 0.33 | 0.68 | 1.56 | 1.42 | 1.41 | 0.82 | 1.42 | 1.35 | 1.15 | 0.52 | 0.61 | 0.93 | 0.55 | 0.83 | 1.23 |
| 4.65 | 0.34 | 0.76 | 1.52 | 1.40 | 1.39 | 0.87 | 1.39 | 1.33 | 1.18 | 0.54 | 0.62 | 0.93 | 0.55 | 0.78 | 1.16 |
| 4.75 | 0.47 | 0.83 | 1.40 | 1.39 | 1.41 | 0.96 | 1.26 | 1.25 | 1.21 | 0.55 | 0.68 | 0.79 | 0.60 | 0.76 | 1.03 |
| 4.85 | 0.58 | 0.90 | 1.41 | 1.24 | 1.44 | 0.99 | 1.18 | 1.15 | 1.21 | 0.61 | 0.70 | 0.77 | 0.63 | 0.75 | 0.93 |
| 4.95 | 0.66 | 1.00 | 1.38 | 1.15 | 1.43 | 1.08 | 1.07 | 1.07 | 1.15 | 0.76 | 0.73 | 0.83 | 0.67 | 0.71 | 0.95 |
| 5.05 | 0.71 | 1.10 | 1.18 | 1.07 | 1.33 | 1.11 | 0.97 | 0.99 | 1.12 | 0.75 | 0.78 | 0.79 | 0.68 | 0.76 | 0.87 |
| 5.15 | 0.83 | 1.15 | 1.18 | 0.95 | 1.31 | 1.18 | 0.90 | 0.92 | 1.08 | 0.85 | 0.81 | 0.80 | 0.73 | 0.74 | 0.86 |
| 5.25 | 0.94 | 1.19 | 0.96 | 0.85 | 1.19 | 1.19 | 0.85 | 0.88 | 1.06 | 0.82 | 0.91 | 0.83 | 0.78 | 0.77 | 0.84 |
| 5.35 | 0.97 | 1.26 | 0.95 | 0.75 | 1.13 | 1.19 | 0.84 | 0.85 | 1.02 | 0.90 | 0.90 | 0.81 | 0.84 | 0.82 | 0.72 |
| 5.45 | 1.16 | 1.27 | 0.90 | 0.79 | 1.13 | 1.19 | 0.80 | 0.82 | 0.98 | 0.90 | 1.02 | 0.88 | 0.88 | 0.85 | 0.79 |
| 5.55 | 1.14 | 1.29 | 0.83 | 0.67 | 0.99 | 1.17 | 0.80 | 0.83 | 0.95 | 1.04 | 1.07 | 0.88 | 0.99 | 0.89 | 0.77 |
| 5.65 | 1.14 | 1.24 | 0.87 | 0.68 | 0.96 | 1.15 | 0.80 | 0.82 | 0.94 | 1.09 | 1.13 | 0.94 | 1.02 | 0.90 | 0.81 |
| 5.75 | 1.06 | 1.23 | 0.86 | 0.68 | 0.90 | 1.11 | 0.80 | 0.83 | 0.94 | 1.14 | 1.14 | 0.96 | 1.05 | 0.96 | 0.85 |
| 5.85 | 1.05 | 1.15 | 0.85 | 0.69 | 0.88 | 1.06 | 0.83 | 0.86 | 0.95 | 1.12 | 1.22 | 1.03 | 1.09 | 0.96 | 0.88 |
| 5.95 | 1.03 | 1.13 | 0.87 | 0.71 | 0.86 | 1.02 | 0.85 | 0.88 | 0.94 | 1.12 | 1.20 | 1.05 | 1.16 | 1.02 | 0.95 |

At 1210 K:

| r (Å) | O–O | O–F | O–Mg | O–Zn | O–Sn | F–F | F–Mg | F–Zn | F–Sn | Mg–Mg | Mg–Zn | Mg–Sn | Zn–Zn | Zn–Sn | Sn–Sn |
| --- | --- | --- | --- | --- | --- | --- | --- | --- | --- | --- | --- | --- | --- | --- | --- |
| 1.65 | 0 | 0 | 0 | 0.16 | 0 | 0 | 0.23 | 0.07 | 0 | 0 | 0 | 0 | 0 | 0 | 0 |
| 1.75 | 0 | 0 | 0.10 | 3.55 | 0.01 | 0 | 2.64 | 1.30 | 0 | 0 | 0 | 0 | 0 | 0 | 0 |
| 1.85 | 0 | 0 | 0.92 | 11.58 | 1.07 | 0 | 6.89 | 4.31 | 0.15 | 0 | 0 | 0 | 0 | 0 | 0 |
| 1.95 | 0 | 0 | 1.46 | 12.79 | 6.67 | 0 | 7.60 | 5.29 | 1.16 | 0 | 0 | 0 | 0 | 0 | 0 |
| 2.05 | 0 | 0 | 1.51 | 7.53 | 11.02 | 0 | 5.11 | 3.70 | 2.43 | 0 | 0 | 0 | 0 | 0 | 0 |
| 2.15 | 0 | 0 | 1.05 | 3.50 | 8.11 | 0.04 | 2.84 | 2.29 | 2.48 | 0 | 0 | 0 | 0 | 0 | 0 |
| 2.25 | 0.02 | 0.03 | 0.75 | 1.58 | 3.96 | 0.19 | 1.57 | 1.38 | 1.93 | 0 | 0 | 0 | 0 | 0 | 0 |
| 2.35 | 0.18 | 0.13 | 0.42 | 0.68 | 1.91 | 0.55 | 0.90 | 0.86 | 1.39 | 0 | 0 | 0 | 0 | 0.01 | 0 |
| 2.45 | 0.23 | 0.41 | 0.20 | 0.41 | 0.94 | 1.06 | 0.56 | 0.64 | 1.02 | 0.01 | 0 | 0 | 0.02 | 0.01 | 0 |
| 2.55 | 0.64 | 0.88 | 0.11 | 0.28 | 0.49 | 1.56 | 0.44 | 0.51 | 0.82 | 0.01 | 0.02 | 0 | 0.11 | 0.01 | 0 |
| 2.65 | 1.57 | 1.41 | 0.13 | 0.22 | 0.36 | 1.94 | 0.38 | 0.48 | 0.73 | 0.05 | 0.11 | 0 | 0.30 | 0.03 | 0 |
| 2.75 | 2.41 | 1.85 | 0.12 | 0.19 | 0.23 | 2.11 | 0.31 | 0.43 | 0.70 | 0.23 | 0.25 | 0.01 | 0.60 | 0.12 | 0 |
| 2.85 | 2.54 | 2.07 | 0.09 | 0.16 | 0.17 | 2.10 | 0.31 | 0.44 | 0.69 | 0.61 | 0.48 | 0.03 | 1.04 | 0.25 | 0 |
| 2.95 | 2.68 | 2.05 | 0.09 | 0.21 | 0.20 | 1.96 | 0.36 | 0.44 | 0.69 | 1.10 | 0.84 | 0.08 | 1.60 | 0.50 | 0.02 |
| 3.05 | 2.39 | 1.93 | 0.13 | 0.19 | 0.23 | 1.75 | 0.36 | 0.49 | 0.67 | 1.72 | 1.32 | 0.26 | 2.06 | 0.93 | 0.11 |
| 3.15 | 2.09 | 1.85 | 0.16 | 0.21 | 0.22 | 1.56 | 0.39 | 0.52 | 0.70 | 2.02 | 1.48 | 0.40 | 2.36 | 1.38 | 0.20 |
| 3.25 | 2.10 | 1.58 | 0.14 | 0.25 | 0.24 | 1.36 | 0.47 | 0.59 | 0.71 | 2.18 | 1.95 | 0.66 | 2.43 | 1.81 | 0.40 |
| 3.35 | 1.91 | 1.44 | 0.19 | 0.31 | 0.30 | 1.18 | 0.57 | 0.62 | 0.74 | 2.55 | 2.08 | 0.89 | 2.33 | 1.98 | 0.78 |
| 3.45 | 1.71 | 1.31 | 0.24 | 0.43 | 0.35 | 1.02 | 0.63 | 0.70 | 0.73 | 2.69 | 2.30 | 1.24 | 2.16 | 2.09 | 1.10 |
| 3.55 | 1.65 | 1.12 | 0.37 | 0.47 | 0.38 | 0.91 | 0.73 | 0.79 | 0.77 | 2.73 | 2.26 | 1.39 | 2.00 | 2.05 | 1.40 |
| 3.65 | 1.45 | 0.97 | 0.54 | 0.57 | 0.48 | 0.86 | 0.84 | 0.85 | 0.78 | 2.51 | 2.17 | 1.57 | 1.66 | 1.78 | 1.67 |
| 3.75 | 1.06 | 0.81 | 0.65 | 0.70 | 0.42 | 0.82 | 0.91 | 0.91 | 0.82 | 2.18 | 1.91 | 1.76 | 1.46 | 1.63 | 1.73 |
| 3.85 | 0.69 | 0.70 | 0.74 | 0.79 | 0.54 | 0.79 | 0.99 | 0.98 | 0.87 | 1.51 | 1.48 | 1.75 | 1.24 | 1.49 | 1.73 |
| 3.95 | 0.50 | 0.65 | 0.84 | 0.94 | 0.69 | 0.76 | 1.09 | 1.05 | 0.92 | 1.25 | 1.19 | 1.73 | 0.98 | 1.35 | 1.78 |
| 4.05 | 0.40 | 0.58 | 1.08 | 0.96 | 0.75 | 0.72 | 1.22 | 1.14 | 0.92 | 0.86 | 0.91 | 1.49 | 0.82 | 1.34 | 1.60 |
| 4.15 | 0.34 | 0.56 | 1.22 | 1.14 | 0.86 | 0.73 | 1.25 | 1.21 | 1.00 | 0.68 | 0.82 | 1.35 | 0.70 | 1.13 | 1.59 |
| 4.25 | 0.28 | 0.56 | 1.37 | 1.24 | 0.97 | 0.72 | 1.33 | 1.27 | 1.02 | 0.64 | 0.73 | 1.20 | 0.63 | 1.05 | 1.53 |
| 4.35 | 0.33 | 0.57 | 1.44 | 1.32 | 1.03 | 0.75 | 1.38 | 1.32 | 1.08 | 0.59 | 0.70 | 1.09 | 0.61 | 0.97 | 1.40 |
| 4.45 | 0.31 | 0.63 | 1.51 | 1.39 | 1.24 | 0.76 | 1.40 | 1.35 | 1.11 | 0.58 | 0.63 | 0.98 | 0.58 | 0.94 | 1.31 |
| 4.55 | 0.37 | 0.70 | 1.51 | 1.52 | 1.25 | 0.82 | 1.42 | 1.36 | 1.17 | 0.54 | 0.70 | 0.91 | 0.60 | 0.87 | 1.24 |
| 4.65 | 0.46 | 0.73 | 1.55 | 1.46 | 1.33 | 0.87 | 1.36 | 1.31 | 1.19 | 0.63 | 0.63 | 0.93 | 0.63 | 0.78 | 1.29 |
| 4.75 | 0.42 | 0.83 | 1.49 | 1.39 | 1.37 | 0.93 | 1.26 | 1.24 | 1.16 | 0.59 | 0.67 | 0.80 | 0.62 | 0.78 | 1.07 |
| 4.85 | 0.59 | 0.91 | 1.34 | 1.28 | 1.40 | 0.98 | 1.19 | 1.18 | 1.21 | 0.59 | 0.68 | 0.78 | 0.62 | 0.80 | 0.98 |
| 4.95 | 0.66 | 0.98 | 1.31 | 1.19 | 1.38 | 1.03 | 1.07 | 1.08 | 1.19 | 0.73 | 0.75 | 0.86 | 0.71 | 0.77 | 0.93 |
| 5.05 | 0.76 | 1.01 | 1.23 | 1.11 | 1.30 | 1.10 | 1.01 | 1.03 | 1.13 | 0.73 | 0.82 | 0.77 | 0.72 | 0.80 | 0.91 |
| 5.15 | 0.89 | 1.09 | 1.14 | 1.01 | 1.32 | 1.14 | 0.98 | 0.96 | 1.06 | 0.80 | 0.84 | 0.78 | 0.78 | 0.82 | 0.86 |
| 5.25 | 1.15 | 1.15 | 1.00 | 0.91 | 1.19 | 1.16 | 0.88 | 0.91 | 1.06 | 0.74 | 0.90 | 0.81 | 0.82 | 0.76 | 0.83 |
| 5.35 | 1.05 | 1.21 | 0.97 | 0.81 | 1.25 | 1.19 | 0.86 | 0.87 | 1.00 | 0.86 | 0.98 | 0.85 | 0.89 | 0.86 | 0.83 |
| 5.45 | 1.24 | 1.21 | 0.87 | 0.76 | 1.09 | 1.17 | 0.82 | 0.85 | 0.99 | 0.85 | 0.97 | 0.86 | 0.88 | 0.85 | 0.84 |
| 5.55 | 1.22 | 1.22 | 0.82 | 0.76 | 1.06 | 1.16 | 0.81 | 0.83 | 0.94 | 0.91 | 1.07 | 0.84 | 0.98 | 0.89 | 0.82 |
| 5.65 | 1.28 | 1.22 | 0.81 | 0.70 | 1.07 | 1.14 | 0.81 | 0.83 | 0.93 | 1.01 | 1.13 | 0.89 | 1.01 | 0.94 | 0.79 |
| 5.75 | 1.25 | 1.20 | 0.75 | 0.73 | 0.97 | 1.10 | 0.82 | 0.85 | 0.92 | 1.00 | 1.14 | 0.99 | 1.02 | 0.97 | 0.78 |
| 5.85 | 1.31 | 1.15 | 0.79 | 0.74 | 1.05 | 1.08 | 0.82 | 0.85 | 0.94 | 1.03 | 1.19 | 0.97 | 1.03 | 0.93 | 0.82 |
| 5.95 | 1.19 | 1.10 | 0.84 | 0.75 | 0.94 | 1.05 | 0.86 | 0.88 | 0.91 | 1.08 | 1.22 | 1.06 | 1.10 | 1.03 | 0.86 |

At 1360 K:

| r (Å) | O–O | O–F | O–Mg | O–Zn | O–Sn | F–F | F–Mg | F–Zn | F–Sn | Mg–Mg | Mg–Zn | Mg–Sn | Zn–Zn | Zn–Sn | Sn–Sn |
| --- | --- | --- | --- | --- | --- | --- | --- | --- | --- | --- | --- | --- | --- | --- | --- |
| 1.55 | 0 | 0 | 0 | 0 | 0 | 0 | 0.01 | 0 | 0 | 0 | 0 | 0 | 0 | 0 | 0 |
| 1.65 | 0 | 0 | 0.01 | 0.32 | 0 | 0 | 0.37 | 0.13 | 0 | 0 | 0 | 0 | 0 | 0 | 0 |
| 1.75 | 0 | 0 | 0.17 | 4.64 | 0.03 | 0 | 2.98 | 1.50 | 0 | 0 | 0 | 0 | 0 | 0 | 0 |
| 1.85 | 0 | 0 | 0.75 | 12.48 | 1.46 | 0 | 6.91 | 4.12 | 0.27 | 0 | 0 | 0 | 0 | 0 | 0 |
| 1.95 | 0 | 0 | 1.32 | 13.26 | 6.38 | 0 | 7.29 | 4.94 | 1.35 | 0 | 0 | 0 | 0 | 0 | 0 |
| 2.05 | 0 | 0 | 1.48 | 7.83 | 9.58 | 0.01 | 4.88 | 3.65 | 2.55 | 0 | 0 | 0 | 0 | 0 | 0 |
| 2.15 | 0 | 0.01 | 0.84 | 3.74 | 7.12 | 0.05 | 2.84 | 2.17 | 2.52 | 0 | 0 | 0 | 0 | 0 | 0 |
| 2.25 | 0.02 | 0.04 | 0.58 | 1.76 | 3.60 | 0.22 | 1.63 | 1.38 | 1.96 | 0 | 0 | 0 | 0 | 0 | 0 |
| 2.35 | 0.09 | 0.19 | 0.36 | 0.93 | 1.61 | 0.58 | 0.96 | 0.88 | 1.41 | 0 | 0 | 0 | 0 | 0 | 0 |
| 2.45 | 0.17 | 0.50 | 0.22 | 0.45 | 0.78 | 1.07 | 0.64 | 0.66 | 1.08 | 0 | 0.01 | 0 | 0.05 | 0.01 | 0 |
| 2.55 | 0.73 | 0.98 | 0.15 | 0.31 | 0.53 | 1.52 | 0.50 | 0.54 | 0.94 | 0.03 | 0.04 | 0 | 0.15 | 0.03 | 0 |
| 2.65 | 1.34 | 1.36 | 0.13 | 0.21 | 0.42 | 1.85 | 0.38 | 0.49 | 0.79 | 0.09 | 0.12 | 0 | 0.39 | 0.06 | 0 |
| 2.75 | 2.05 | 1.74 | 0.08 | 0.24 | 0.28 | 2.00 | 0.33 | 0.42 | 0.74 | 0.28 | 0.23 | 0.01 | 0.76 | 0.11 | 0 |
| 2.85 | 2.30 | 1.99 | 0.09 | 0.15 | 0.23 | 2.01 | 0.34 | 0.43 | 0.74 | 0.71 | 0.58 | 0.03 | 1.35 | 0.29 | 0.01 |
| 2.95 | 2.22 | 1.96 | 0.11 | 0.23 | 0.23 | 1.88 | 0.35 | 0.45 | 0.68 | 1.18 | 0.83 | 0.13 | 1.79 | 0.56 | 0.02 |
| 3.05 | 2.41 | 1.89 | 0.09 | 0.19 | 0.27 | 1.76 | 0.40 | 0.47 | 0.66 | 1.58 | 1.18 | 0.25 | 2.15 | 0.89 | 0.10 |
| 3.15 | 2.14 | 1.79 | 0.07 | 0.24 | 0.26 | 1.53 | 0.41 | 0.54 | 0.72 | 2.03 | 1.52 | 0.40 | 2.50 | 1.37 | 0.31 |
| 3.25 | 2.03 | 1.64 | 0.13 | 0.31 | 0.27 | 1.35 | 0.50 | 0.58 | 0.70 | 2.36 | 1.79 | 0.71 | 2.51 | 1.61 | 0.42 |
| 3.35 | 2.34 | 1.46 | 0.20 | 0.34 | 0.27 | 1.18 | 0.57 | 0.62 | 0.74 | 2.61 | 2.04 | 0.90 | 2.39 | 1.78 | 0.75 |
| 3.45 | 2.32 | 1.33 | 0.32 | 0.42 | 0.28 | 1.07 | 0.59 | 0.72 | 0.75 | 2.53 | 2.07 | 1.20 | 2.20 | 1.89 | 1.21 |
| 3.55 | 1.94 | 1.15 | 0.36 | 0.52 | 0.31 | 0.97 | 0.73 | 0.74 | 0.75 | 2.69 | 2.10 | 1.37 | 1.94 | 1.89 | 1.16 |
| 3.65 | 1.76 | 0.98 | 0.46 | 0.66 | 0.39 | 0.89 | 0.81 | 0.82 | 0.79 | 2.69 | 2.04 | 1.60 | 1.82 | 1.75 | 1.46 |
| 3.75 | 1.30 | 0.84 | 0.54 | 0.80 | 0.45 | 0.83 | 0.89 | 0.87 | 0.83 | 2.24 | 1.68 | 1.65 | 1.47 | 1.73 | 1.52 |
| 3.85 | 0.93 | 0.76 | 0.78 | 0.94 | 0.62 | 0.79 | 1.02 | 0.96 | 0.86 | 1.77 | 1.40 | 1.72 | 1.25 | 1.57 | 1.65 |
| 3.95 | 0.61 | 0.67 | 0.82 | 1.10 | 0.62 | 0.77 | 1.06 | 1.02 | 0.88 | 1.23 | 1.17 | 1.72 | 1.02 | 1.45 | 1.75 |
| 4.05 | 0.49 | 0.62 | 1.03 | 1.17 | 0.65 | 0.74 | 1.17 | 1.10 | 0.94 | 1.00 | 0.94 | 1.41 | 0.77 | 1.31 | 1.57 |
| 4.15 | 0.48 | 0.60 | 1.08 | 1.34 | 0.78 | 0.73 | 1.24 | 1.15 | 1.00 | 0.75 | 0.80 | 1.31 | 0.79 | 1.16 | 1.65 |
| 4.25 | 0.40 | 0.60 | 1.19 | 1.42 | 0.99 | 0.75 | 1.36 | 1.23 | 1.06 | 0.69 | 0.71 | 1.13 | 0.69 | 1.05 | 1.50 |
| 4.35 | 0.38 | 0.60 | 1.36 | 1.53 | 1.01 | 0.76 | 1.38 | 1.31 | 1.07 | 0.59 | 0.67 | 1.08 | 0.71 | 0.99 | 1.35 |
| 4.45 | 0.38 | 0.65 | 1.41 | 1.56 | 1.05 | 0.77 | 1.39 | 1.34 | 1.14 | 0.64 | 0.63 | 1.04 | 0.65 | 0.95 | 1.33 |
| 4.55 | 0.48 | 0.68 | 1.53 | 1.60 | 1.20 | 0.82 | 1.38 | 1.34 | 1.18 | 0.60 | 0.66 | 0.96 | 0.67 | 0.89 | 1.22 |
| 4.65 | 0.52 | 0.76 | 1.47 | 1.60 | 1.23 | 0.87 | 1.32 | 1.26 | 1.20 | 0.59 | 0.64 | 0.85 | 0.68 | 0.82 | 1.10 |
| 4.75 | 0.60 | 0.78 | 1.37 | 1.58 | 1.18 | 0.92 | 1.25 | 1.24 | 1.17 | 0.65 | 0.66 | 0.89 | 0.73 | 0.77 | 1.06 |
| 4.85 | 0.72 | 0.90 | 1.40 | 1.44 | 1.29 | 0.96 | 1.20 | 1.16 | 1.19 | 0.66 | 0.75 | 0.84 | 0.75 | 0.80 | 1.07 |
| 4.95 | 0.75 | 0.95 | 1.30 | 1.29 | 1.30 | 1.01 | 1.08 | 1.11 | 1.20 | 0.72 | 0.73 | 0.83 | 0.73 | 0.81 | 0.95 |
| 5.05 | 0.98 | 1.03 | 1.25 | 1.18 | 1.27 | 1.07 | 1.04 | 1.02 | 1.13 | 0.79 | 0.78 | 0.87 | 0.76 | 0.75 | 0.97 |
| 5.15 | 1.05 | 1.07 | 1.16 | 1.04 | 1.21 | 1.11 | 0.96 | 0.96 | 1.11 | 0.77 | 0.80 | 0.85 | 0.85 | 0.81 | 0.91 |
| 5.25 | 1.01 | 1.15 | 1.03 | 0.99 | 1.19 | 1.13 | 0.91 | 0.92 | 1.06 | 0.87 | 0.85 | 0.84 | 0.81 | 0.81 | 0.86 |
| 5.35 | 1.09 | 1.17 | 0.96 | 0.90 | 1.17 | 1.14 | 0.88 | 0.88 | 1.04 | 0.96 | 0.93 | 0.85 | 0.93 | 0.81 | 0.90 |
| 5.45 | 1.08 | 1.22 | 0.96 | 0.84 | 1.08 | 1.13 | 0.84 | 0.87 | 1.01 | 0.96 | 0.96 | 0.95 | 1.05 | 0.82 | 0.77 |
| 5.55 | 1.27 | 1.22 | 0.92 | 0.80 | 1.02 | 1.15 | 0.83 | 0.84 | 0.97 | 0.95 | 0.96 | 0.97 | 1.00 | 0.88 | 0.81 |
| 5.65 | 1.35 | 1.23 | 0.82 | 0.75 | 0.99 | 1.13 | 0.83 | 0.86 | 0.98 | 0.99 | 1.03 | 0.89 | 1.09 | 0.90 | 0.78 |
| 5.75 | 1.27 | 1.19 | 0.77 | 0.81 | 0.91 | 1.11 | 0.83 | 0.83 | 0.95 | 0.98 | 1.05 | 0.95 | 1.14 | 0.91 | 0.80 |
| 5.85 | 1.22 | 1.21 | 0.84 | 0.76 | 0.95 | 1.08 | 0.84 | 0.87 | 0.94 | 1.04 | 1.15 | 1.03 | 1.18 | 0.99 | 0.91 |
| 5.95 | 1.18 | 1.14 | 0.81 | 0.80 | 0.90 | 1.06 | 0.85 | 0.85 | 0.93 | 1.11 | 1.18 | 1.04 | 1.16 | 1.01 | 0.88 |

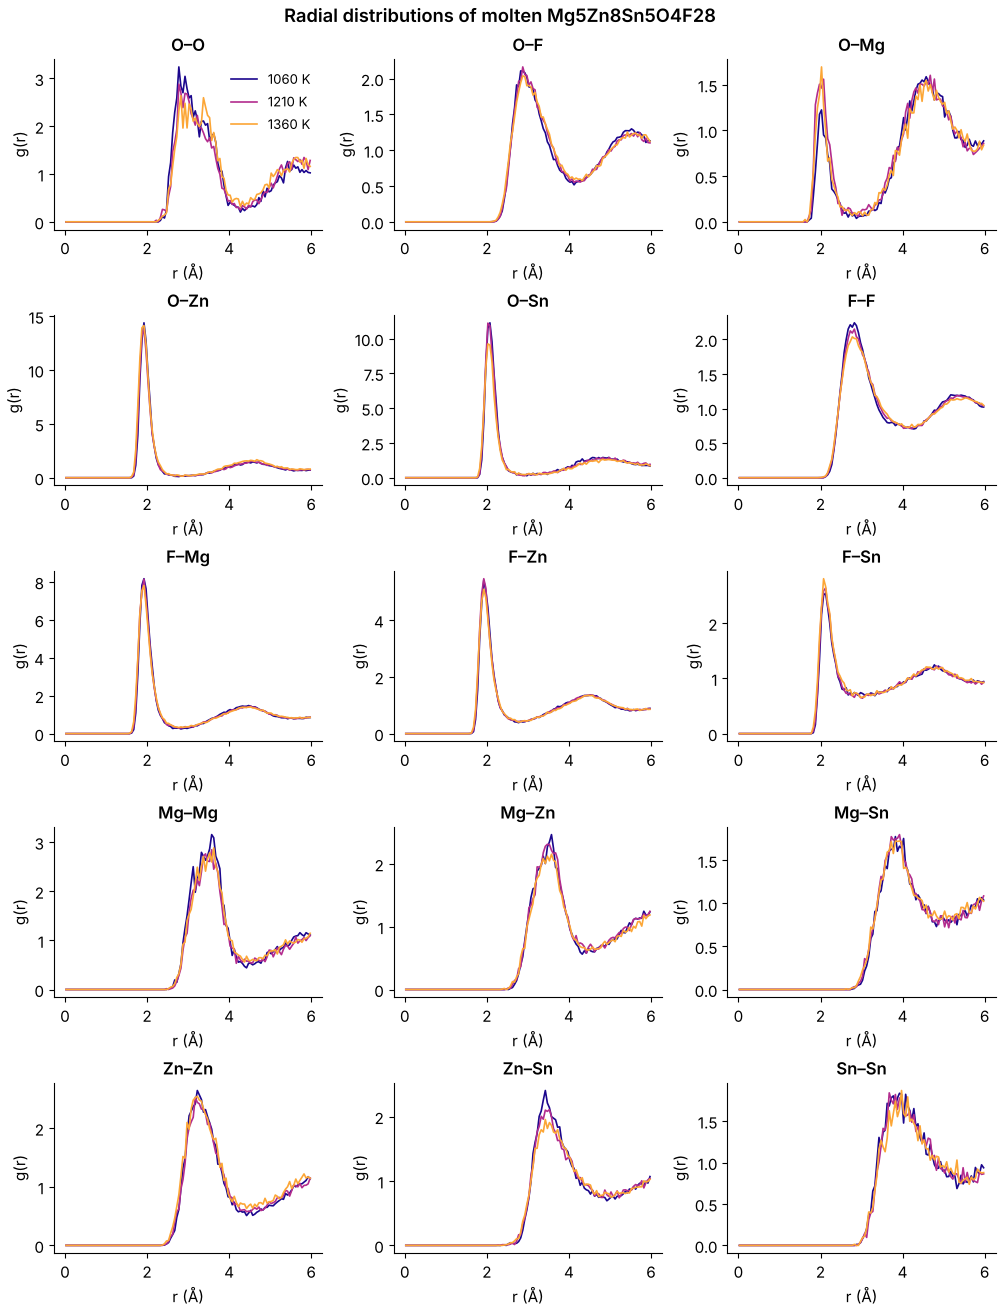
The radial distribution of each pair of elements in molten Mg5Zn8Sn5O4F28, at 1060, 1210 and 1360 K.

The number of neighbours is the integral of 4πr²ρ g(r) out to the minimum after the first peak, on the finer steps. A peak under 0.8 doesn't count, and a pair is left out unless g(r), smoothed, then falls to under 1 and under 0.6 of the peak within the range gathered.

| T (K) | Pair | Peak (Å) | Height | Minimum (Å) | Of the second round the first | Of the first round the second |
| --- | --- | --- | --- | --- | --- | --- |
| 1060 | O–O | 2.78 | 3.2 | 4.35 | 2.00 | 2.00 |
| 1210 | O–O | 2.78 | 2.9 | 4.30 | 1.70 | 1.70 |
| 1360 | O–O | 2.83 | 2.6 | 4.40 | 1.84 | 1.84 |
| 1060 | O–F | 2.83 | 2.1 | 4.15 | 9.84 | 1.41 |
| 1210 | O–F | 2.88 | 2.2 | 4.25 | 10.11 | 1.44 |
| 1360 | O–F | 2.88 | 2.0 | 4.30 | 10.22 | 1.46 |
| 1060 | O–Mg | 2.02 | 1.2 | 2.90 | 0.17 | 0.14 |
| 1210 | O–Mg | 2.08 | 1.6 | 2.90 | 0.24 | 0.19 |
| 1360 | O–Mg | 2.02 | 1.7 | 3.15 | 0.22 | 0.18 |
| 1060 | O–Zn | 1.93 | 14.4 | 2.80 | 2.14 | 1.07 |
| 1210 | O–Zn | 1.93 | 13.8 | 2.85 | 2.05 | 1.02 |
| 1360 | O–Zn | 1.93 | 14.1 | 2.90 | 2.17 | 1.09 |
| 1060 | O–Sn | 2.08 | 11.1 | 3.00 | 1.29 | 1.03 |
| 1210 | O–Sn | 2.02 | 11.1 | 2.90 | 1.21 | 0.97 |
| 1360 | O–Sn | 2.02 | 9.6 | 2.95 | 1.09 | 0.87 |
| 1060 | F–F | 2.83 | 2.2 | 4.25 | 11.00 | 11.00 |
| 1210 | F–F | 2.83 | 2.2 | 4.20 | 10.22 | 10.22 |
| 1360 | F–F | 2.78 | 2.0 | 4.15 | 9.69 | 9.69 |
| 1060 | F–Mg | 1.93 | 8.2 | 2.85 | 0.97 | 5.43 |
| 1210 | F–Mg | 1.93 | 8.1 | 2.80 | 0.92 | 5.15 |
| 1360 | F–Mg | 1.93 | 7.8 | 2.80 | 0.90 | 5.06 |
| 1060 | F–Zn | 1.93 | 5.4 | 2.80 | 1.15 | 4.03 |
| 1210 | F–Zn | 1.93 | 5.5 | 2.85 | 1.13 | 3.96 |
| 1360 | F–Zn | 1.93 | 5.1 | 2.85 | 1.09 | 3.81 |
| 1060 | F–Sn | 2.12 | 2.5 | 3.15 | 0.69 | 3.88 |
| 1210 | F–Sn | 2.12 | 2.6 | 3.05 | 0.62 | 3.45 |
| 1360 | F–Sn | 2.08 | 2.8 | 3.05 | 0.63 | 3.55 |
| 1060 | Mg–Mg | 3.58 | 3.2 | 4.45 | 2.88 | 2.88 |
| 1210 | Mg–Mg | 3.58 | 2.8 | 4.55 | 2.62 | 2.62 |
| 1360 | Mg–Mg | 3.62 | 2.9 | 4.60 | 2.71 | 2.71 |
| 1060 | Mg–Zn | 3.58 | 2.5 | 4.35 | 3.60 | 2.25 |
| 1210 | Mg–Zn | 3.48 | 2.3 | 4.65 | 3.99 | 2.50 |
| 1360 | Mg–Zn | 3.58 | 2.2 | 4.50 | 3.48 | 2.17 |
| 1060 | Mg–Sn | 3.83 | 1.8 | 4.85 | 2.60 | 2.60 |
| 1210 | Mg–Sn | 3.93 | 1.8 | 5.10 | 2.91 | 2.91 |
| 1360 | Mg–Sn | 3.83 | 1.7 | 4.95 | 2.61 | 2.61 |
| 1060 | Zn–Zn | 3.23 | 2.6 | 4.60 | 4.16 | 4.16 |
| 1210 | Zn–Zn | 3.18 | 2.5 | 4.50 | 3.82 | 3.82 |
| 1360 | Zn–Zn | 3.23 | 2.5 | 4.50 | 3.94 | 3.94 |
| 1060 | Zn–Sn | 3.43 | 2.4 | 4.95 | 3.19 | 5.10 |
| 1210 | Zn–Sn | 3.53 | 2.1 | 4.80 | 2.77 | 4.43 |
| 1360 | Zn–Sn | 3.43 | 2.0 | 5.05 | 3.04 | 4.87 |
| 1060 | Sn–Sn | 3.93 | 1.8 | 5.40 | 4.01 | 4.01 |
| 1210 | Sn–Sn | 3.68 | 1.8 | 5.75 | 4.48 | 4.48 |
| 1360 | Sn–Sn | 3.98 | 1.9 | 5.50 | 3.85 | 3.85 |

## Diffusion

The mean squared displacement of O, in Å²:

| Time (ps) | 1060 K | 1210 K | 1360 K |
| --- | --- | --- | --- |
| 0.1 | 0.20 | 0.24 | 0.29 |
| 0.2 | 0.33 | 0.42 | 0.51 |
| 0.3 | 0.43 | 0.57 | 0.70 |
| 0.4 | 0.51 | 0.71 | 0.88 |
| 0.7 | 0.68 | 1.01 | 1.34 |
| 1.2 | 0.90 | 1.37 | 1.96 |
| 1.9 | 1.17 | 1.82 | 2.79 |
| 3.1 | 1.58 | 2.64 | 4.27 |
| 5.0 | 2.23 | 3.90 | 6.50 |
| 7.5 | 3.06 | 5.68 | 9.31 |
| 10.0 | 3.80 | 7.53 | 11.62 |
| 12.5 | 4.54 | 9.52 | 14.34 |
| 15.0 | 5.37 | 11.39 | 17.31 |
| 17.5 | 6.32 | 13.20 | 19.76 |
| 20.0 | 7.20 | 16.04 | 22.46 |

The mean squared displacement of F, in Å²:

| Time (ps) | 1060 K | 1210 K | 1360 K |
| --- | --- | --- | --- |
| 0.1 | 0.41 | 0.50 | 0.59 |
| 0.2 | 0.66 | 0.87 | 1.06 |
| 0.3 | 0.85 | 1.16 | 1.45 |
| 0.4 | 1.01 | 1.42 | 1.81 |
| 0.7 | 1.42 | 2.12 | 2.79 |
| 1.2 | 2.02 | 3.15 | 4.30 |
| 1.9 | 2.83 | 4.53 | 6.36 |
| 3.1 | 4.19 | 6.77 | 9.84 |
| 5.0 | 6.23 | 10.22 | 15.33 |
| 7.5 | 8.93 | 14.88 | 22.55 |
| 10.0 | 11.61 | 19.43 | 29.75 |
| 12.5 | 14.39 | 23.99 | 37.09 |
| 15.0 | 17.15 | 28.77 | 44.10 |
| 17.5 | 20.12 | 33.67 | 51.07 |
| 20.0 | 22.67 | 38.66 | 57.83 |

The mean squared displacement of Mg, in Å²:

| Time (ps) | 1060 K | 1210 K | 1360 K |
| --- | --- | --- | --- |
| 0.1 | 0.22 | 0.27 | 0.32 |
| 0.2 | 0.37 | 0.49 | 0.60 |
| 0.3 | 0.48 | 0.66 | 0.83 |
| 0.4 | 0.57 | 0.82 | 1.04 |
| 0.7 | 0.80 | 1.22 | 1.60 |
| 1.2 | 1.10 | 1.79 | 2.41 |
| 1.9 | 1.52 | 2.54 | 3.50 |
| 3.1 | 2.25 | 3.75 | 5.38 |
| 5.0 | 3.30 | 5.57 | 8.29 |
| 7.5 | 4.75 | 7.91 | 12.29 |
| 10.0 | 6.15 | 10.35 | 16.63 |
| 12.5 | 7.63 | 12.62 | 20.80 |
| 15.0 | 9.20 | 14.87 | 25.12 |
| 17.5 | 10.56 | 17.31 | 29.66 |
| 20.0 | 12.09 | 20.58 | 35.16 |

The mean squared displacement of Zn, in Å²:

| Time (ps) | 1060 K | 1210 K | 1360 K |
| --- | --- | --- | --- |
| 0.1 | 0.20 | 0.24 | 0.28 |
| 0.2 | 0.40 | 0.50 | 0.59 |
| 0.3 | 0.53 | 0.71 | 0.85 |
| 0.4 | 0.64 | 0.88 | 1.07 |
| 0.7 | 0.88 | 1.31 | 1.65 |
| 1.2 | 1.21 | 1.87 | 2.47 |
| 1.9 | 1.64 | 2.59 | 3.59 |
| 3.1 | 2.31 | 3.83 | 5.54 |
| 5.0 | 3.35 | 5.72 | 8.58 |
| 7.5 | 4.62 | 8.18 | 12.46 |
| 10.0 | 5.94 | 10.71 | 15.99 |
| 12.5 | 7.14 | 13.12 | 19.69 |
| 15.0 | 8.39 | 15.55 | 23.54 |
| 17.5 | 9.78 | 18.03 | 26.86 |
| 20.0 | 11.35 | 21.14 | 30.81 |

The mean squared displacement of Sn, in Å²:

| Time (ps) | 1060 K | 1210 K | 1360 K |
| --- | --- | --- | --- |
| 0.1 | 0.15 | 0.18 | 0.20 |
| 0.2 | 0.38 | 0.46 | 0.54 |
| 0.3 | 0.57 | 0.71 | 0.85 |
| 0.4 | 0.70 | 0.91 | 1.11 |
| 0.7 | 0.97 | 1.33 | 1.75 |
| 1.2 | 1.31 | 1.84 | 2.58 |
| 1.9 | 1.74 | 2.53 | 3.72 |
| 3.1 | 2.43 | 3.67 | 5.65 |
| 5.0 | 3.43 | 5.48 | 8.58 |
| 7.5 | 4.60 | 7.70 | 12.39 |
| 10.0 | 5.62 | 9.97 | 16.08 |
| 12.5 | 6.72 | 12.31 | 19.66 |
| 15.0 | 7.67 | 14.34 | 23.47 |
| 17.5 | 9.04 | 16.89 | 27.64 |
| 20.0 | 10.22 | 19.76 | 31.64 |

D is a sixth of the slope between a tenth and four tenths of the run, with an error from resampling the atoms. The table has it in 10⁻⁵ cm²/s, which is a tenth of an Å²/ps.

| Element | 1060 K | 1210 K | 1360 K |
| --- | --- | --- | --- |
| O | 0.55 ± 0.07 | 1.32 ± 0.12 | 1.77 ± 0.23 |
| F | 1.84 ± 0.08 | 3.15 ± 0.13 | 4.74 ± 0.17 |
| Mg | 0.98 ± 0.08 | 1.63 ± 0.14 | 2.95 ± 0.30 |
| Zn | 0.88 ± 0.06 | 1.69 ± 0.14 | 2.45 ± 0.26 |
| Sn | 0.75 ± 0.09 | 1.56 ± 0.15 | 2.55 ± 0.24 |

## Ionic conductivity

If the ions moved independently with their nominal charges, σ would be Σ N q² D / (V kT), which is 16.02 S/cm when q is in e, D in Å²/ps, V in Å³ and kT in eV. At 1060 K that is 16.02 × (32 × 2² × 0.0547 + 224 × 1² × 0.1839 + 40 × 2² × 0.0977 + 64 × 2² × 0.0876 + 40 × 2² × 0.0746)/(6237 × 0.0913) = 2.76 S/cm. Ions that are bound in a complex move together and carry less. So the second value uses the growth of the squared total dipole, Σ q r, between 1 and 3 ps, in the place of 6 t Σ N q² D. Its error is from five blocks.

| T (K) | Independent (S/cm) | Dipole's growth over 6 t V (e²/Å ps) | Together (S/cm) |
| --- | --- | --- | --- |
| 1060 | 2.76 ± 0.09 | 9.68e-3 ± 2.07e-3 | 1.70 ± 0.36 |
| 1210 | 4.25 ± 0.14 | 1.12e-2 ± 2.21e-3 | 1.73 ± 0.34 |
| 1360 | 5.68 ± 0.21 | 2.28e-2 ± 4.89e-3 | 3.11 ± 0.67 |

## Viscosity

The viscosity is V/kT times the integral of a shear stress's correlation with itself. Five independent shear stresses were followed, each in two halves of the run, and the error is the standard error of those ten. The table has the integral in mPa s against its upper limit.

| Limit (ps) | 1060 K | 1210 K | 1360 K |
| --- | --- | --- | --- |
| 0.2 | 2.21 ± 0.10 | 1.59 ± 0.09 | 1.62 ± 0.10 |
| 0.4 | 3.10 ± 0.19 | 1.96 ± 0.14 | 2.01 ± 0.16 |
| 0.6 | 3.83 ± 0.29 | 2.19 ± 0.16 | 2.24 ± 0.24 |
| 0.8 | 4.37 ± 0.35 | 2.34 ± 0.19 | 2.41 ± 0.30 |
| 1.0 | 4.76 ± 0.39 | 2.36 ± 0.24 | 2.58 ± 0.34 |
| 1.2 | 5.13 ± 0.45 | 2.39 ± 0.28 | 2.74 ± 0.38 |
| 1.4 | 5.40 ± 0.51 | 2.35 ± 0.32 | 2.87 ± 0.44 |
| 1.6 | 5.52 ± 0.58 | 2.36 ± 0.40 | 2.96 ± 0.53 |
| 1.8 | 5.72 ± 0.65 | 2.38 ± 0.47 | 3.05 ± 0.58 |
| 2.0 | 5.91 ± 0.71 | 2.31 ± 0.53 | 3.18 ± 0.60 |
| 2.2 | 6.01 ± 0.75 | 2.38 ± 0.55 | 3.34 ± 0.63 |
| 2.4 | 6.11 ± 0.81 | 2.37 ± 0.58 | 3.47 ± 0.65 |
| 2.6 | 6.19 ± 0.82 | 2.51 ± 0.61 | 3.41 ± 0.69 |
| 2.8 | 6.16 ± 0.84 | 2.64 ± 0.61 | 3.40 ± 0.73 |
| 3.0 | 6.28 ± 0.87 | 2.76 ± 0.62 | 3.45 ± 0.77 |
| 3.2 | 6.29 ± 0.88 | 2.92 ± 0.63 | 3.57 ± 0.81 |
| 3.4 | 6.26 ± 0.91 | 2.98 ± 0.64 | 3.70 ± 0.86 |
| 3.6 | 6.13 ± 0.90 | 3.13 ± 0.63 | 3.80 ± 0.88 |
| 3.8 | 6.09 ± 0.91 | 3.19 ± 0.64 | 3.84 ± 0.93 |
| 4.0 | 6.09 ± 0.90 | 3.15 ± 0.64 | 3.77 ± 0.96 |

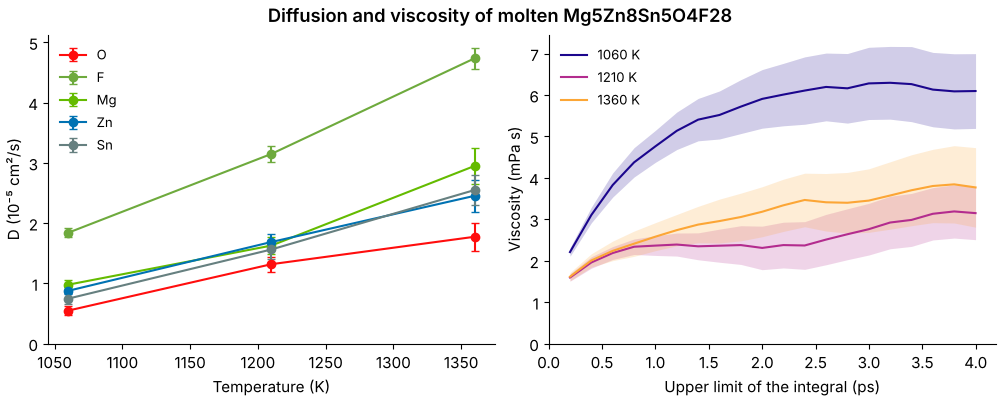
Each element's diffusion coefficient in molten Mg5Zn8Sn5O4F28 against temperature (left), and the Green–Kubo integral of its shear stress with its standard error (right). Its noise grows with the limit, so a viscosity is read from the first stretch that rises by under 15%, if there is one, and leaves out any later drift.

Noise grows with the limit, so the value taken is the mean over the first stretch, from 0.6, 1, 1.4 or 2 ps to twice that, in which the integral rises by under 15%. Half that stretch's change is added to its error in quadrature. Failing such a stretch the last is used, and gives only a lower limit if the rise is larger than the error. At 1060 K it is 5.88 ± 0.80 mPa s, from 1.4 to 2.8 ps. At 1210 K it is 2.32 ± 0.24 mPa s, from 0.6 to 1.2 ps. At 1360 K it is 3.54 ± 0.83 mPa s, from 2 to 4 ps.

Further known sources of error: the dynamics' short sampling or drift.
